# The melt: density, structure, diffusion, conductivity and viscosity: Sn4B6Pb5O18, polymorph F2

The nominal charges in Sn4B6Pb5O18 are Sn +2, B +3, Pb +2 and O -2.

Classical molecular dynamics of the melt in a learned interatomic potential, with diffusion from mean squared displacements and viscosity from the Green–Kubo relation. A melt has no memory of a polymorph, so this holds for the composition. The box holds 396 atoms for 82 ps, so the melt cannot part into two liquids or lose a gas as a real one might, and diffusion in so small a box is somewhat too slow. The nuclei are classical, and the potential has no explicit electrons.

A box of 396 atoms was melted at 1920 K and drawn out into a cube. Copies were run at 1.05, 1.2 and 1.35 times 1260 K, a working value that was set from the runs on polymorph F2 and is not a melting point. Each settled for 12 ps and was measured for 20 ps at zero pressure, and then ran for 50 ps at its mean volume with a weak thermostat. The time step was 2 fs.

A run is left out if it swelled to over 2.5 times the volume of the crystal at rest, as when something boils off, or if its volume drifted steadily by over 6% from the first three tenths of the measured stretch to the last three. So is any run hotter than one that swelled.

| T (K) | Volume over the crystal's | Drift (%) | Kept |
| --- | --- | --- | --- |
| 1320 | 1.10 ± 0.01 | -0.2 | yes |
| 1510 | 1.13 ± 0.01 | -2.0 | yes |
| 1700 | 1.17 ± 0.03 | -5.8 | yes |

At 1700 K the volume still changed by over 3%, so the values there are rough.

## Density and heat capacity

The enthalpy is measured from the crystal at rest, whose volume is 16.03 Å³ per atom. Errors are from five blocks, and are doubled, since a melt's blocks are correlated. The density is 1.66054 × 56.475/V, where 56.475 is the mean atomic mass.

| T set (K) | T found (K) | Enthalpy (meV/atom) | V (Å³/atom) | Density (g/cm³) |
| --- | --- | --- | --- | --- |
| 1320 | 1315 | 449.0 ± 7.1 | 17.56 ± 0.09 | 5.341 ± 0.026 |
| 1510 | 1518 | 523.8 ± 6.7 | 18.09 ± 0.22 | 5.183 ± 0.063 |
| 1700 | 1692 | 586.6 ± 5.3 | 18.69 ± 0.55 | 5.019 ± 0.148 |

A melt that is still settling, or boiling, shows a drift. These are successive tenths of each measured stretch, as the enthalpy and V.

| Tenth | 1320 K | 1510 K | 1700 K |
| --- | --- | --- | --- |
| 1 | 453.9, 17.34 | 523.4, 18.71 | 612.0, 19.82 |
| 2 | 457.3, 17.78 | 541.5, 18.21 | 575.6, 19.67 |
| 3 | 451.5, 17.79 | 528.3, 18.33 | 587.2, 18.58 |
| 4 | 453.0, 17.57 | 510.8, 17.89 | 581.2, 18.43 |
| 5 | 437.7, 17.35 | 519.6, 17.91 | 587.7, 18.88 |
| 6 | 432.9, 17.48 | 510.7, 17.68 | 586.4, 18.43 |
| 7 | 452.0, 17.50 | 518.2, 18.03 | 582.9, 18.33 |
| 8 | 447.4, 17.59 | 524.5, 17.90 | 596.7, 18.11 |
| 9 | 451.5, 17.78 | 534.3, 18.13 | 590.1, 18.05 |
| 10 | 452.7, 17.42 | 527.2, 18.15 | 565.8, 18.57 |

A straight line's slope is Σ (T − T̄) y / Σ (T − T̄)², with the temperatures found, and its error is from the points' errors or their scatter, whichever is larger. With y = ln V the expansion is 11.72/71205 = 165 ± 77 × 10⁻⁶/K, and with y the enthalpy the heat capacity is 25994/71205 = 0.3651 meV/K per atom, or 4.24 ± 0.27 k.

## Structure

g(r) is the density of one element's atoms at a distance r from another's, over their mean density. It was gathered in steps of 0.05 Å, and is printed in steps of 0.1 Å from the first that isn't empty.

At 1320 K:

| r (Å) | B–B | B–O | B–Sn | B–Pb | O–O | O–Sn | O–Pb | Sn–Sn | Sn–Pb | Pb–Pb |
| --- | --- | --- | --- | --- | --- | --- | --- | --- | --- | --- |
| 1.15 | 0 | 0.03 | 0 | 0 | 0 | 0 | 0 | 0 | 0 | 0 |
| 1.25 | 0 | 3.93 | 0 | 0 | 0 | 0 | 0 | 0 | 0 | 0 |
| 1.35 | 0 | 20.33 | 0 | 0 | 0 | 0 | 0 | 0 | 0 | 0 |
| 1.45 | 0 | 13.03 | 0 | 0 | 0 | 0 | 0 | 0 | 0 | 0 |
| 1.55 | 0 | 2.31 | 0 | 0 | 0 | 0 | 0 | 0 | 0 | 0 |
| 1.65 | 0 | 0.26 | 0 | 0 | 0 | 0 | 0 | 0 | 0 | 0 |
| 1.75 | 0 | 0.04 | 0 | 0 | 0 | 0 | 0 | 0 | 0 | 0 |
| 1.85 | 0 | 0.01 | 0 | 0 | 0 | 0.39 | 0 | 0 | 0 | 0 |
| 1.95 | 0.01 | 0.01 | 0 | 0 | 0 | 2.41 | 0.12 | 0 | 0 | 0 |
| 2.05 | 0.04 | 0.01 | 0 | 0 | 0.01 | 4.60 | 0.90 | 0 | 0 | 0 |
| 2.15 | 0.12 | 0.01 | 0 | 0 | 0.22 | 4.07 | 2.25 | 0 | 0 | 0 |
| 2.25 | 0.48 | 0.02 | 0 | 0 | 1.40 | 2.66 | 3.01 | 0 | 0 | 0 |
| 2.35 | 1.25 | 0.03 | 0.01 | 0 | 3.18 | 1.45 | 2.78 | 0 | 0 | 0 |
| 2.45 | 2.33 | 0.07 | 0.13 | 0.02 | 2.97 | 0.84 | 2.31 | 0 | 0 | 0 |
| 2.55 | 2.37 | 0.10 | 0.43 | 0.14 | 1.42 | 0.59 | 1.80 | 0 | 0 | 0 |
| 2.65 | 1.67 | 0.17 | 0.77 | 0.48 | 0.74 | 0.50 | 1.46 | 0 | 0 | 0 |
| 2.75 | 0.81 | 0.28 | 1.17 | 1.01 | 0.83 | 0.45 | 1.24 | 0.04 | 0.01 | 0 |
| 2.85 | 0.27 | 0.42 | 1.77 | 1.59 | 0.99 | 0.44 | 1.07 | 0.07 | 0.04 | 0 |
| 2.95 | 0.14 | 0.55 | 2.54 | 1.95 | 1.11 | 0.52 | 0.96 | 0.10 | 0.12 | 0.02 |
| 3.05 | 0.15 | 0.68 | 2.91 | 2.47 | 1.11 | 0.55 | 0.90 | 0.30 | 0.25 | 0.07 |
| 3.15 | 0.22 | 0.75 | 2.87 | 2.67 | 1.11 | 0.61 | 0.87 | 0.48 | 0.47 | 0.19 |
| 3.25 | 0.25 | 0.79 | 2.54 | 2.78 | 1.03 | 0.69 | 0.84 | 0.82 | 0.84 | 0.34 |
| 3.35 | 0.29 | 0.84 | 1.99 | 2.64 | 0.93 | 0.74 | 0.81 | 1.11 | 1.19 | 0.59 |
| 3.45 | 0.36 | 0.96 | 1.41 | 2.24 | 0.87 | 0.78 | 0.81 | 1.28 | 1.52 | 0.85 |
| 3.55 | 0.42 | 1.13 | 1.01 | 1.96 | 0.79 | 0.86 | 0.84 | 1.48 | 1.96 | 1.28 |
| 3.65 | 0.52 | 1.23 | 0.89 | 1.65 | 0.73 | 0.88 | 0.82 | 1.70 | 2.11 | 1.51 |
| 3.75 | 0.54 | 1.20 | 0.79 | 1.37 | 0.73 | 0.93 | 0.86 | 1.61 | 2.27 | 1.62 |
| 3.85 | 0.64 | 1.15 | 0.78 | 1.17 | 0.69 | 0.98 | 0.89 | 1.42 | 2.19 | 1.82 |
| 3.95 | 0.68 | 1.12 | 0.71 | 1.06 | 0.70 | 1.04 | 0.95 | 1.41 | 2.02 | 1.77 |
| 4.05 | 0.79 | 1.17 | 0.75 | 0.88 | 0.73 | 1.15 | 1.05 | 1.28 | 1.83 | 1.66 |
| 4.15 | 0.88 | 1.13 | 0.76 | 0.82 | 0.76 | 1.22 | 1.09 | 1.02 | 1.69 | 1.61 |
| 4.25 | 0.91 | 1.09 | 0.76 | 0.77 | 0.84 | 1.25 | 1.16 | 0.99 | 1.51 | 1.43 |
| 4.35 | 1.01 | 1.05 | 0.76 | 0.73 | 0.91 | 1.22 | 1.20 | 1.01 | 1.35 | 1.32 |
| 4.45 | 1.11 | 0.97 | 0.77 | 0.67 | 0.96 | 1.14 | 1.18 | 0.91 | 1.19 | 1.25 |
| 4.55 | 1.13 | 0.92 | 0.82 | 0.66 | 1.01 | 1.03 | 1.13 | 0.91 | 1.06 | 1.16 |
| 4.65 | 1.12 | 0.86 | 0.80 | 0.69 | 1.05 | 0.97 | 1.06 | 0.83 | 1.02 | 0.99 |
| 4.75 | 1.19 | 0.85 | 0.80 | 0.70 | 1.09 | 0.96 | 1.04 | 0.84 | 0.95 | 0.94 |
| 4.85 | 1.19 | 0.85 | 0.82 | 0.70 | 1.09 | 0.96 | 0.99 | 0.72 | 0.89 | 0.85 |
| 4.95 | 1.20 | 0.86 | 0.91 | 0.73 | 1.13 | 0.95 | 0.96 | 0.78 | 0.82 | 0.79 |
| 5.05 | 1.20 | 0.87 | 0.88 | 0.79 | 1.15 | 0.95 | 0.96 | 0.76 | 0.85 | 0.77 |
| 5.15 | 1.12 | 0.90 | 0.95 | 0.82 | 1.13 | 0.93 | 0.93 | 0.85 | 0.78 | 0.76 |
| 5.25 | 1.17 | 0.93 | 0.97 | 0.85 | 1.14 | 0.96 | 0.92 | 0.86 | 0.84 | 0.69 |
| 5.35 | 1.11 | 0.97 | 0.95 | 0.92 | 1.09 | 0.94 | 0.95 | 0.84 | 0.77 | 0.74 |
| 5.45 | 1.04 | 1.01 | 0.96 | 0.90 | 1.05 | 0.96 | 0.93 | 0.86 | 0.80 | 0.76 |
| 5.55 | 1.00 | 1.05 | 0.94 | 0.96 | 1.03 | 0.99 | 0.93 | 0.92 | 0.81 | 0.74 |
| 5.65 | 1.02 | 1.07 | 0.99 | 0.94 | 0.99 | 0.99 | 0.91 | 0.90 | 0.82 | 0.78 |
| 5.75 | 0.92 | 1.09 | 1.00 | 0.95 | 0.98 | 0.98 | 0.93 | 0.96 | 0.90 | 0.78 |
| 5.85 | 0.94 | 1.11 | 1.04 | 0.96 | 0.97 | 1.01 | 0.92 | 1.00 | 0.94 | 0.91 |
| 5.95 | 0.94 | 1.10 | 1.01 | 0.96 | 0.95 | 1.01 | 0.92 | 1.02 | 0.92 | 0.92 |

At 1510 K:

| r (Å) | B–B | B–O | B–Sn | B–Pb | O–O | O–Sn | O–Pb | Sn–Sn | Sn–Pb | Pb–Pb |
| --- | --- | --- | --- | --- | --- | --- | --- | --- | --- | --- |
| 1.15 | 0 | 0.07 | 0 | 0 | 0 | 0 | 0 | 0 | 0 | 0 |
| 1.25 | 0 | 4.69 | 0 | 0 | 0 | 0 | 0 | 0 | 0 | 0 |
| 1.35 | 0 | 19.74 | 0 | 0 | 0 | 0 | 0 | 0 | 0 | 0 |
| 1.45 | 0 | 12.88 | 0 | 0 | 0 | 0 | 0 | 0 | 0 | 0 |
| 1.55 | 0 | 3.00 | 0 | 0 | 0 | 0 | 0 | 0 | 0 | 0 |
| 1.65 | 0 | 0.48 | 0 | 0 | 0 | 0 | 0 | 0 | 0 | 0 |
| 1.75 | 0 | 0.10 | 0 | 0 | 0 | 0.02 | 0 | 0 | 0 | 0 |
| 1.85 | 0.01 | 0.03 | 0 | 0 | 0 | 0.52 | 0.01 | 0 | 0 | 0 |
| 1.95 | 0.01 | 0.02 | 0 | 0 | 0 | 2.47 | 0.19 | 0 | 0 | 0 |
| 2.05 | 0.04 | 0.02 | 0 | 0 | 0.02 | 4.36 | 1.11 | 0 | 0 | 0 |
| 2.15 | 0.19 | 0.02 | 0 | 0 | 0.28 | 3.90 | 2.32 | 0 | 0 | 0 |
| 2.25 | 0.50 | 0.03 | 0.01 | 0 | 1.50 | 2.61 | 2.92 | 0 | 0 | 0 |
| 2.35 | 1.31 | 0.04 | 0.04 | 0 | 3.03 | 1.57 | 2.73 | 0 | 0 | 0 |
| 2.45 | 2.06 | 0.06 | 0.19 | 0.04 | 2.96 | 0.98 | 2.18 | 0 | 0 | 0 |
| 2.55 | 2.20 | 0.13 | 0.61 | 0.23 | 1.62 | 0.73 | 1.77 | 0 | 0 | 0 |
| 2.65 | 1.78 | 0.18 | 0.95 | 0.56 | 0.83 | 0.59 | 1.43 | 0.01 | 0 | 0 |
| 2.75 | 0.87 | 0.31 | 1.32 | 1.13 | 0.81 | 0.54 | 1.21 | 0.02 | 0.01 | 0.01 |
| 2.85 | 0.36 | 0.42 | 1.87 | 1.66 | 0.94 | 0.53 | 1.05 | 0.09 | 0.08 | 0.02 |
| 2.95 | 0.15 | 0.52 | 2.48 | 2.06 | 1.02 | 0.55 | 0.95 | 0.16 | 0.13 | 0.05 |
| 3.05 | 0.16 | 0.65 | 2.84 | 2.38 | 1.07 | 0.59 | 0.85 | 0.30 | 0.29 | 0.15 |
| 3.15 | 0.23 | 0.73 | 2.90 | 2.49 | 1.04 | 0.64 | 0.82 | 0.65 | 0.49 | 0.30 |
| 3.25 | 0.23 | 0.78 | 2.44 | 2.56 | 1.01 | 0.68 | 0.81 | 0.80 | 0.82 | 0.47 |
| 3.35 | 0.30 | 0.85 | 1.91 | 2.56 | 0.94 | 0.78 | 0.84 | 1.25 | 1.15 | 0.78 |
| 3.45 | 0.37 | 0.96 | 1.46 | 2.21 | 0.88 | 0.79 | 0.82 | 1.45 | 1.46 | 1.03 |
| 3.55 | 0.44 | 1.12 | 1.13 | 1.76 | 0.83 | 0.83 | 0.80 | 1.60 | 1.64 | 1.38 |
| 3.65 | 0.51 | 1.21 | 0.94 | 1.55 | 0.76 | 0.91 | 0.85 | 1.72 | 1.79 | 1.71 |
| 3.75 | 0.60 | 1.22 | 0.86 | 1.36 | 0.74 | 0.95 | 0.87 | 1.83 | 1.93 | 1.62 |
| 3.85 | 0.69 | 1.15 | 0.74 | 1.08 | 0.72 | 1.01 | 0.89 | 1.70 | 1.85 | 1.81 |
| 3.95 | 0.68 | 1.10 | 0.76 | 1.03 | 0.76 | 1.11 | 0.98 | 1.46 | 1.79 | 1.77 |
| 4.05 | 0.77 | 1.11 | 0.77 | 0.96 | 0.76 | 1.14 | 1.06 | 1.26 | 1.58 | 1.66 |
| 4.15 | 0.91 | 1.11 | 0.76 | 0.83 | 0.79 | 1.21 | 1.10 | 1.31 | 1.57 | 1.51 |
| 4.25 | 0.92 | 1.09 | 0.74 | 0.78 | 0.86 | 1.26 | 1.15 | 1.12 | 1.38 | 1.51 |
| 4.35 | 0.94 | 1.01 | 0.77 | 0.74 | 0.87 | 1.23 | 1.17 | 1.05 | 1.24 | 1.37 |
| 4.45 | 1.03 | 0.97 | 0.81 | 0.71 | 0.96 | 1.13 | 1.14 | 1.03 | 1.12 | 1.22 |
| 4.55 | 1.08 | 0.93 | 0.79 | 0.76 | 0.99 | 1.03 | 1.14 | 0.99 | 1.04 | 1.16 |
| 4.65 | 1.16 | 0.90 | 0.78 | 0.75 | 1.04 | 0.96 | 1.07 | 0.96 | 1.01 | 1.09 |
| 4.75 | 1.19 | 0.86 | 0.82 | 0.74 | 1.07 | 0.95 | 1.02 | 0.95 | 0.92 | 0.96 |
| 4.85 | 1.21 | 0.85 | 0.85 | 0.76 | 1.09 | 0.94 | 1.00 | 0.77 | 0.88 | 0.98 |
| 4.95 | 1.18 | 0.87 | 0.85 | 0.76 | 1.09 | 0.94 | 0.98 | 0.85 | 0.84 | 0.84 |
| 5.05 | 1.21 | 0.88 | 0.90 | 0.82 | 1.12 | 0.91 | 0.96 | 0.86 | 0.82 | 0.82 |
| 5.15 | 1.15 | 0.92 | 0.93 | 0.84 | 1.13 | 0.93 | 0.96 | 0.86 | 0.86 | 0.76 |
| 5.25 | 1.19 | 0.95 | 0.97 | 0.84 | 1.10 | 0.94 | 0.94 | 0.81 | 0.83 | 0.75 |
| 5.35 | 1.09 | 0.98 | 0.93 | 0.88 | 1.08 | 0.95 | 0.94 | 0.91 | 0.83 | 0.80 |
| 5.45 | 1.04 | 0.99 | 0.98 | 0.88 | 1.05 | 0.95 | 0.93 | 0.96 | 0.86 | 0.76 |
| 5.55 | 1.04 | 1.05 | 1.00 | 0.90 | 1.03 | 0.96 | 0.94 | 0.91 | 0.87 | 0.79 |
| 5.65 | 0.99 | 1.06 | 0.94 | 0.96 | 1.01 | 0.97 | 0.94 | 0.91 | 0.91 | 0.80 |
| 5.75 | 1.00 | 1.08 | 0.95 | 0.97 | 0.98 | 0.99 | 0.94 | 1.01 | 0.92 | 0.89 |
| 5.85 | 0.92 | 1.10 | 0.99 | 0.97 | 0.96 | 0.99 | 0.95 | 0.98 | 0.97 | 0.90 |
| 5.95 | 0.95 | 1.10 | 0.96 | 1.01 | 0.96 | 1.00 | 0.95 | 1.02 | 0.97 | 0.86 |

At 1700 K:

| r (Å) | B–B | B–O | B–Sn | B–Pb | O–O | O–Sn | O–Pb | Sn–Sn | Sn–Pb | Pb–Pb |
| --- | --- | --- | --- | --- | --- | --- | --- | --- | --- | --- |
| 1.15 | 0 | 0.12 | 0 | 0 | 0 | 0 | 0 | 0 | 0 | 0 |
| 1.25 | 0 | 5.25 | 0 | 0 | 0 | 0 | 0 | 0 | 0 | 0 |
| 1.35 | 0 | 19.10 | 0 | 0 | 0 | 0 | 0 | 0 | 0 | 0 |
| 1.45 | 0 | 13.37 | 0 | 0 | 0 | 0 | 0 | 0 | 0 | 0 |
| 1.55 | 0 | 3.38 | 0 | 0 | 0 | 0 | 0 | 0 | 0 | 0 |
| 1.65 | 0 | 0.65 | 0 | 0 | 0 | 0 | 0 | 0 | 0 | 0 |
| 1.75 | 0 | 0.12 | 0 | 0 | 0 | 0.03 | 0 | 0 | 0 | 0 |
| 1.85 | 0.01 | 0.04 | 0 | 0 | 0 | 0.62 | 0.01 | 0 | 0 | 0 |
| 1.95 | 0.05 | 0.02 | 0 | 0 | 0 | 2.62 | 0.26 | 0 | 0 | 0 |
| 2.05 | 0.09 | 0.02 | 0 | 0 | 0.03 | 4.22 | 1.21 | 0 | 0 | 0 |
| 2.15 | 0.22 | 0.02 | 0 | 0 | 0.30 | 3.86 | 2.42 | 0 | 0 | 0 |
| 2.25 | 0.58 | 0.03 | 0 | 0 | 1.44 | 2.56 | 2.87 | 0 | 0 | 0 |
| 2.35 | 1.33 | 0.06 | 0.07 | 0.01 | 2.99 | 1.58 | 2.71 | 0 | 0 | 0 |
| 2.45 | 2.17 | 0.09 | 0.25 | 0.05 | 3.03 | 1.08 | 2.21 | 0 | 0 | 0 |
| 2.55 | 2.30 | 0.14 | 0.62 | 0.27 | 1.75 | 0.73 | 1.77 | 0 | 0 | 0 |
| 2.65 | 1.88 | 0.21 | 1.06 | 0.71 | 0.91 | 0.66 | 1.46 | 0.01 | 0.01 | 0 |
| 2.75 | 0.98 | 0.31 | 1.30 | 1.27 | 0.80 | 0.56 | 1.16 | 0.04 | 0.03 | 0.02 |
| 2.85 | 0.42 | 0.44 | 1.76 | 1.72 | 0.93 | 0.54 | 1.04 | 0.12 | 0.06 | 0.02 |
| 2.95 | 0.22 | 0.55 | 2.05 | 2.09 | 0.99 | 0.55 | 0.96 | 0.21 | 0.19 | 0.05 |
| 3.05 | 0.17 | 0.68 | 2.37 | 2.41 | 1.02 | 0.57 | 0.89 | 0.45 | 0.35 | 0.13 |
| 3.15 | 0.22 | 0.76 | 2.62 | 2.56 | 1.06 | 0.59 | 0.82 | 0.63 | 0.56 | 0.26 |
| 3.25 | 0.29 | 0.81 | 2.29 | 2.67 | 1.02 | 0.68 | 0.82 | 1.01 | 0.83 | 0.44 |
| 3.35 | 0.33 | 0.88 | 1.84 | 2.61 | 0.93 | 0.72 | 0.84 | 1.44 | 1.20 | 0.71 |
| 3.45 | 0.40 | 0.97 | 1.47 | 2.19 | 0.90 | 0.78 | 0.84 | 1.65 | 1.49 | 1.04 |
| 3.55 | 0.45 | 1.09 | 1.12 | 1.90 | 0.82 | 0.82 | 0.84 | 1.78 | 1.65 | 1.22 |
| 3.65 | 0.52 | 1.17 | 0.93 | 1.62 | 0.78 | 0.88 | 0.84 | 1.83 | 1.74 | 1.36 |
| 3.75 | 0.59 | 1.18 | 0.84 | 1.40 | 0.75 | 0.93 | 0.89 | 1.83 | 1.82 | 1.51 |
| 3.85 | 0.62 | 1.14 | 0.76 | 1.19 | 0.75 | 0.98 | 0.93 | 1.64 | 1.74 | 1.53 |
| 3.95 | 0.71 | 1.08 | 0.72 | 1.03 | 0.74 | 1.10 | 0.98 | 1.54 | 1.67 | 1.67 |
| 4.05 | 0.80 | 1.08 | 0.70 | 0.94 | 0.78 | 1.12 | 1.07 | 1.31 | 1.64 | 1.54 |
| 4.15 | 0.80 | 1.09 | 0.75 | 0.89 | 0.82 | 1.21 | 1.12 | 1.30 | 1.53 | 1.48 |
| 4.25 | 0.90 | 1.06 | 0.69 | 0.78 | 0.86 | 1.19 | 1.16 | 1.10 | 1.39 | 1.43 |
| 4.35 | 0.96 | 1.02 | 0.77 | 0.80 | 0.90 | 1.14 | 1.19 | 1.00 | 1.28 | 1.29 |
| 4.45 | 1.07 | 0.98 | 0.79 | 0.72 | 0.95 | 1.09 | 1.17 | 0.98 | 1.22 | 1.22 |
| 4.55 | 1.03 | 0.96 | 0.74 | 0.73 | 1.01 | 1.04 | 1.12 | 0.97 | 1.08 | 1.16 |
| 4.65 | 1.11 | 0.90 | 0.79 | 0.74 | 1.03 | 1.00 | 1.08 | 0.94 | 1.01 | 1.13 |
| 4.75 | 1.12 | 0.89 | 0.82 | 0.76 | 1.04 | 0.95 | 1.03 | 0.90 | 0.98 | 1.02 |
| 4.85 | 1.12 | 0.88 | 0.83 | 0.76 | 1.09 | 0.95 | 1.01 | 0.82 | 0.88 | 0.90 |
| 4.95 | 1.22 | 0.89 | 0.89 | 0.81 | 1.09 | 0.94 | 0.97 | 0.80 | 0.87 | 0.89 |
| 5.05 | 1.17 | 0.90 | 0.92 | 0.82 | 1.11 | 0.94 | 0.97 | 0.82 | 0.86 | 0.89 |
| 5.15 | 1.19 | 0.92 | 0.96 | 0.80 | 1.08 | 0.94 | 0.95 | 0.85 | 0.78 | 0.88 |
| 5.25 | 1.17 | 0.95 | 0.94 | 0.87 | 1.08 | 0.95 | 0.94 | 0.88 | 0.88 | 0.84 |
| 5.35 | 1.17 | 0.98 | 0.99 | 0.89 | 1.08 | 0.97 | 0.96 | 0.89 | 0.86 | 0.85 |
| 5.45 | 1.08 | 1.00 | 0.98 | 0.93 | 1.04 | 0.96 | 0.94 | 0.85 | 0.86 | 0.83 |
| 5.55 | 1.05 | 1.03 | 1.03 | 0.94 | 1.03 | 0.96 | 0.94 | 0.89 | 0.90 | 0.84 |
| 5.65 | 1.05 | 1.04 | 1.02 | 0.90 | 1.00 | 0.99 | 0.93 | 0.97 | 0.90 | 0.87 |
| 5.75 | 0.96 | 1.06 | 0.98 | 0.95 | 1.00 | 0.98 | 0.93 | 1.00 | 0.89 | 0.88 |
| 5.85 | 0.99 | 1.07 | 1.02 | 0.95 | 0.98 | 0.97 | 0.94 | 0.99 | 0.93 | 0.95 |
| 5.95 | 1.00 | 1.09 | 1.03 | 0.98 | 0.97 | 1.01 | 0.95 | 0.97 | 0.98 | 0.96 |

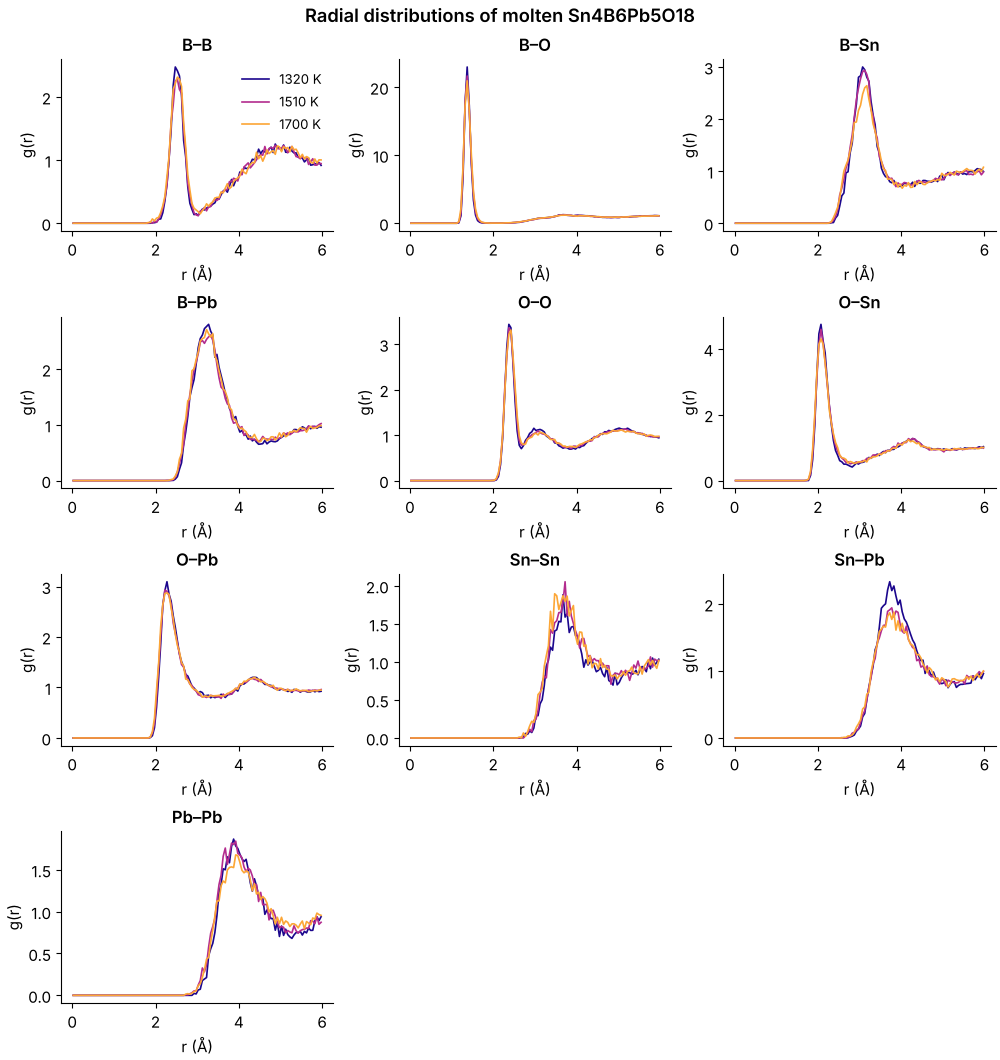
The radial distribution of each pair of elements in molten Sn4B6Pb5O18, at 1320, 1510 and 1700 K.

The number of neighbours is the integral of 4πr²ρ g(r) out to the minimum after the first peak, on the finer steps. A peak under 0.8 doesn't count, and a pair is left out unless g(r), smoothed, then falls to under 1 and under 0.6 of the peak within the range gathered.

| T (K) | Pair | Peak (Å) | Height | Minimum (Å) | Of the second round the first | Of the first round the second |
| --- | --- | --- | --- | --- | --- | --- |
| 1320 | B–B | 2.48 | 2.5 | 3.00 | 0.79 | 0.79 |
| 1510 | B–B | 2.53 | 2.3 | 3.05 | 0.78 | 0.78 |
| 1700 | B–B | 2.53 | 2.3 | 3.10 | 0.82 | 0.82 |
| 1320 | B–O | 1.38 | 23.0 | 1.95 | 3.01 | 1.00 |
| 1510 | B–O | 1.38 | 21.6 | 2.00 | 3.01 | 1.00 |
| 1700 | B–O | 1.38 | 20.9 | 2.15 | 3.00 | 1.00 |
| 1320 | B–Sn | 3.08 | 3.0 | 4.00 | 2.03 | 3.05 |
| 1510 | B–Sn | 3.12 | 2.9 | 4.25 | 2.29 | 3.44 |
| 1700 | B–Sn | 3.18 | 2.6 | 4.05 | 1.89 | 2.84 |
| 1320 | B–Pb | 3.28 | 2.8 | 4.55 | 3.83 | 4.60 |
| 1510 | B–Pb | 3.33 | 2.6 | 4.45 | 3.51 | 4.21 |
| 1700 | B–Pb | 3.23 | 2.7 | 4.55 | 3.67 | 4.41 |
| 1320 | O–O | 2.38 | 3.4 | 2.70 | 2.26 | 2.26 |
| 1510 | O–O | 2.38 | 3.4 | 3.85 | 6.47 | 6.47 |
| 1700 | O–O | 2.43 | 3.3 | 3.90 | 6.52 | 6.52 |
| 1320 | O–Sn | 2.08 | 4.7 | 2.80 | 0.75 | 3.35 |
| 1510 | O–Sn | 2.08 | 4.6 | 2.85 | 0.76 | 3.42 |
| 1700 | O–Sn | 2.08 | 4.3 | 2.90 | 0.76 | 3.44 |
| 1320 | O–Pb | 2.27 | 3.1 | 3.45 | 1.60 | 5.75 |
| 1510 | O–Pb | 2.23 | 2.9 | 3.50 | 1.58 | 5.69 |
| 1700 | O–Pb | 2.27 | 2.9 | 3.25 | 1.31 | 4.70 |
| 1320 | Sn–Sn | 3.68 | 1.9 | 4.90 | 2.76 | 2.76 |
| 1510 | Sn–Sn | 3.73 | 2.1 | 4.90 | 2.96 | 2.96 |
| 1700 | Sn–Sn | 3.68 | 1.9 | 5.00 | 3.12 | 3.12 |
| 1320 | Sn–Pb | 3.73 | 2.3 | 5.40 | 5.71 | 4.57 |
| 1510 | Sn–Pb | 3.78 | 1.9 | 5.35 | 5.07 | 4.06 |
| 1700 | Sn–Pb | 3.83 | 1.9 | 5.15 | 4.48 | 3.58 |
| 1320 | Pb–Pb | 3.88 | 1.9 | 5.30 | 4.68 | 4.68 |
| 1510 | Pb–Pb | 3.93 | 1.8 | 5.20 | 4.56 | 4.56 |
| 1700 | Pb–Pb | 3.93 | 1.7 | 5.45 | 4.87 | 4.87 |

## Diffusion

The mean squared displacement of B, in Å²:

| Time (ps) | 1320 K | 1510 K | 1700 K |
| --- | --- | --- | --- |
| 0.1 | 0.23 | 0.28 | 0.32 |
| 0.2 | 0.41 | 0.52 | 0.63 |
| 0.3 | 0.56 | 0.74 | 0.91 |
| 0.4 | 0.69 | 0.94 | 1.17 |
| 0.7 | 0.97 | 1.43 | 1.87 |
| 1.2 | 1.31 | 2.13 | 2.88 |
| 1.9 | 1.69 | 2.96 | 4.10 |
| 3.1 | 2.22 | 4.18 | 6.01 |
| 5.0 | 2.99 | 5.99 | 8.95 |
| 7.5 | 3.88 | 8.25 | 12.67 |
| 10.0 | 4.82 | 10.52 | 16.44 |
| 12.5 | 5.74 | 12.67 | 20.60 |
| 15.0 | 6.63 | 14.73 | 24.46 |
| 17.5 | 7.33 | 17.16 | 28.92 |
| 20.0 | 7.86 | 19.25 | 33.05 |

The mean squared displacement of O, in Å²:

| Time (ps) | 1320 K | 1510 K | 1700 K |
| --- | --- | --- | --- |
| 0.1 | 0.45 | 0.55 | 0.63 |
| 0.2 | 0.74 | 0.94 | 1.12 |
| 0.3 | 0.96 | 1.26 | 1.53 |
| 0.4 | 1.16 | 1.56 | 1.91 |
| 0.7 | 1.59 | 2.30 | 2.92 |
| 1.2 | 2.12 | 3.31 | 4.32 |
| 1.9 | 2.71 | 4.50 | 6.00 |
| 3.1 | 3.53 | 6.20 | 8.53 |
| 5.0 | 4.67 | 8.61 | 12.13 |
| 7.5 | 5.90 | 11.37 | 16.48 |
| 10.0 | 7.07 | 14.12 | 20.69 |
| 12.5 | 8.20 | 16.72 | 25.23 |
| 15.0 | 9.30 | 19.00 | 29.56 |
| 17.5 | 10.14 | 21.72 | 33.92 |
| 20.0 | 10.86 | 24.20 | 38.44 |

The mean squared displacement of Sn, in Å²:

| Time (ps) | 1320 K | 1510 K | 1700 K |
| --- | --- | --- | --- |
| 0.1 | 0.18 | 0.22 | 0.25 |
| 0.2 | 0.42 | 0.54 | 0.62 |
| 0.3 | 0.60 | 0.80 | 0.95 |
| 0.4 | 0.73 | 1.02 | 1.23 |
| 0.7 | 1.01 | 1.55 | 1.98 |
| 1.2 | 1.34 | 2.25 | 3.00 |
| 1.9 | 1.69 | 3.13 | 4.29 |
| 3.1 | 2.17 | 4.52 | 6.43 |
| 5.0 | 2.91 | 6.57 | 9.59 |
| 7.5 | 3.71 | 9.13 | 13.28 |
| 10.0 | 4.48 | 11.77 | 16.81 |
| 12.5 | 5.22 | 14.48 | 20.60 |
| 15.0 | 5.94 | 16.82 | 23.88 |
| 17.5 | 6.63 | 19.53 | 27.93 |
| 20.0 | 7.18 | 22.38 | 31.65 |

The mean squared displacement of Pb, in Å²:

| Time (ps) | 1320 K | 1510 K | 1700 K |
| --- | --- | --- | --- |
| 0.1 | 0.13 | 0.15 | 0.17 |
| 0.2 | 0.37 | 0.46 | 0.52 |
| 0.3 | 0.59 | 0.76 | 0.89 |
| 0.4 | 0.77 | 1.02 | 1.21 |
| 0.7 | 1.10 | 1.62 | 2.04 |
| 1.2 | 1.45 | 2.38 | 3.17 |
| 1.9 | 1.83 | 3.26 | 4.58 |
| 3.1 | 2.37 | 4.67 | 6.79 |
| 5.0 | 3.16 | 6.89 | 10.11 |
| 7.5 | 4.10 | 9.94 | 14.55 |
| 10.0 | 5.02 | 12.70 | 19.01 |
| 12.5 | 5.99 | 15.61 | 23.53 |
| 15.0 | 6.99 | 18.67 | 27.99 |
| 17.5 | 7.73 | 21.80 | 33.14 |
| 20.0 | 8.42 | 24.76 | 37.18 |

D is a sixth of the slope between a tenth and four tenths of the run, with an error from resampling the atoms. The table has it in 10⁻⁵ cm²/s, which is a tenth of an Å²/ps.

| Element | 1320 K | 1510 K | 1700 K |
| --- | --- | --- | --- |
| B | 0.55 ± 0.05 | 1.47 ± 0.11 | 2.69 ± 0.19 |
| O | 0.70 ± 0.03 | 1.72 ± 0.08 | 2.92 ± 0.10 |
| Sn | 0.48 ± 0.05 | 1.75 ± 0.16 | 2.44 ± 0.22 |
| Pb | 0.60 ± 0.05 | 1.98 ± 0.17 | 3.03 ± 0.23 |

## Ionic conductivity

If the ions moved independently with their nominal charges, σ would be Σ N q² D / (V kT), which is 16.02 S/cm when q is in e, D in Å²/ps, V in Å³ and kT in eV. At 1320 K that is 16.02 × (72 × 3² × 0.0555 + 216 × 2² × 0.0697 + 48 × 2² × 0.0479 + 60 × 2² × 0.0596)/(6953 × 0.1137) = 2.42 S/cm. Ions that are bound in a complex move together and carry less. So the second value uses the growth of the squared total dipole, Σ q r, between 1 and 3 ps, in the place of 6 t Σ N q² D. Its error is from five blocks.

| T (K) | Independent (S/cm) | Dipole's growth over 6 t V (e²/Å ps) | Together (S/cm) |
| --- | --- | --- | --- |
| 1320 | 2.42 ± 0.09 | 8.45e-3 ± 2.53e-3 | 1.19 ± 0.36 |
| 1510 | 5.59 ± 0.19 | 1.65e-2 ± 5.64e-3 | 2.04 ± 0.69 |
| 1700 | 8.07 ± 0.24 | 1.45e-2 ± 3.43e-3 | 1.59 ± 0.38 |

## Viscosity

The viscosity is V/kT times the integral of a shear stress's correlation with itself. Five independent shear stresses were followed, each in two halves of the run, and the error is the standard error of those ten. The table has the integral in mPa s against its upper limit.

| Limit (ps) | 1320 K | 1510 K | 1700 K |
| --- | --- | --- | --- |
| 0.2 | 1.76 ± 0.11 | 1.46 ± 0.05 | 1.40 ± 0.07 |
| 0.4 | 2.26 ± 0.17 | 1.86 ± 0.07 | 1.66 ± 0.11 |
| 0.6 | 2.69 ± 0.23 | 2.19 ± 0.12 | 1.89 ± 0.18 |
| 0.8 | 3.05 ± 0.32 | 2.37 ± 0.17 | 2.00 ± 0.21 |
| 1.0 | 3.34 ± 0.32 | 2.60 ± 0.21 | 2.15 ± 0.24 |
| 1.2 | 3.67 ± 0.33 | 2.66 ± 0.25 | 2.30 ± 0.27 |
| 1.4 | 3.96 ± 0.38 | 2.75 ± 0.31 | 2.41 ± 0.29 |
| 1.6 | 4.12 ± 0.42 | 2.79 ± 0.32 | 2.56 ± 0.33 |
| 1.8 | 4.20 ± 0.44 | 2.79 ± 0.34 | 2.60 ± 0.34 |
| 2.0 | 4.32 ± 0.44 | 2.84 ± 0.40 | 2.69 ± 0.34 |
| 2.2 | 4.50 ± 0.44 | 2.83 ± 0.43 | 2.78 ± 0.37 |
| 2.4 | 4.58 ± 0.45 | 2.90 ± 0.47 | 2.79 ± 0.40 |
| 2.6 | 4.63 ± 0.43 | 2.93 ± 0.50 | 2.78 ± 0.43 |
| 2.8 | 4.67 ± 0.46 | 3.05 ± 0.53 | 2.81 ± 0.44 |
| 3.0 | 4.70 ± 0.45 | 3.02 ± 0.55 | 2.85 ± 0.47 |
| 3.2 | 4.61 ± 0.40 | 3.22 ± 0.60 | 2.79 ± 0.48 |
| 3.4 | 4.59 ± 0.40 | 3.27 ± 0.64 | 2.73 ± 0.50 |
| 3.6 | 4.56 ± 0.39 | 3.31 ± 0.68 | 2.61 ± 0.51 |
| 3.8 | 4.52 ± 0.36 | 3.48 ± 0.70 | 2.62 ± 0.53 |
| 4.0 | 4.44 ± 0.40 | 3.49 ± 0.69 | 2.45 ± 0.55 |

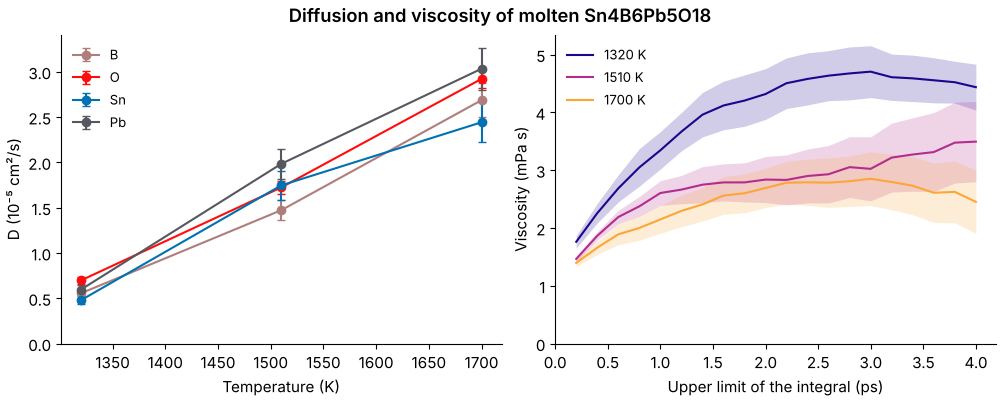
Each element's diffusion coefficient in molten Sn4B6Pb5O18 against temperature (left), and the Green–Kubo integral of its shear stress with its standard error (right). Its noise grows with the limit, so a viscosity is read from the first stretch that rises by under 15%, if there is one, and leaves out any later drift.

Noise grows with the limit, so the value taken is the mean over the first stretch, from 0.6, 1, 1.4 or 2 ps to twice that, in which the integral rises by under 15%. Half that stretch's change is added to its error in quadrature. Failing such a stretch the last is used, and gives only a lower limit if the rise is larger than the error. At 1320 K it is 4.56 ± 0.42 mPa s, from 2 to 4 ps. At 1510 K it is 2.74 ± 0.33 mPa s, from 1 to 2 ps. At 1700 K it is 2.72 ± 0.47 mPa s, from 2 to 4 ps.
